# Phonon polaritons: KH2Pb2AuO4, polymorph F3

The nominal charges in KH2Pb2AuO4 are K +1, H +1, Pb +2, Au +1 and O -2.

The state of this polymorph that was run is F3-1.

The modes are from r²SCAN+rVV10, and the response to a field from r²SCAN, in our DFT code.

Light and a polar vibration of the same frequency mix into a phonon polariton. Its wave vector is k = 2πν√ε(ν), where ε(ν) is ε∞ plus each mode's S/(ν₀² − ν²). The strengths S follow from the Born charges and the modes, and are printed in the log of the infrared spectrum.

With ε∞ of 4.338, 4.989 and 4.823 along x, y and z, and without damping, these give the following. A dash marks a negative permittivity, at which no wave travels. Only the diagonal is used, which is approximate in a crystal of this low symmetry.

| cm⁻¹ | ε xx | ε yy | ε zz | k/2π along x, y, z's fields (cm⁻¹) |
| --- | --- | --- | --- | --- |
| 55.4 | -3.86 | -255.39 | 16.36 | – – 224 |
| 110.4 | -15.88 | 20.72 | -3.31 | – 502 – |
| 165.4 | 10.22 | 5024.68 | 10.78 | 529 11724 543 |
| 220.4 | 6.71 | -7.93 | 7.29 | 571 – 595 |
| 275.4 | 16.42 | -3.05 | 9.85 | 1116 – 865 |
| 330.4 | 4.35 | -1.88 | 21.42 | 689 – 1529 |
| 385.4 | -0.32 | -0.51 | -3.78 | – – – |
| 440.4 | 0.68 | 1.95 | 3.59 | 362 614 834 |
| 495.4 | 4.99 | 2.85 | 6.74 | 1106 836 1286 |
| 550.4 | 2.63 | 6.22 | -0.09 | 893 1373 – |
| 605.4 | 2.79 | 3.48 | 2.78 | 1012 1130 1009 |
| 660.4 | 3.34 | 3.78 | 3.50 | 1207 1284 1235 |
| 715.4 | 3.68 | 3.99 | 3.89 | 1372 1430 1411 |
| 770.4 | 4.10 | 4.16 | 4.20 | 1559 1572 1579 |
| 825.4 | 3.25 | 4.34 | 4.30 | 1489 1719 1711 |
| 880.4 | 3.80 | 4.38 | 4.34 | 1717 1843 1835 |
| 935.4 | 4.04 | 4.40 | 4.24 | 1881 1963 1925 |
| 990.4 | 3.20 | 4.48 | 4.48 | 1771 2097 2096 |
| 1045.4 | 3.88 | 4.49 | 4.20 | 2059 2214 2142 |
| 1100.4 | 4.03 | 4.52 | 4.04 | 2210 2338 2211 |
| 1155.4 | 2.86 | 4.61 | 4.08 | 1954 2479 2335 |
| 1210.4 | 4.00 | 4.66 | 4.43 | 2420 2612 2547 |
| 1265.4 | 4.07 | 4.69 | 4.49 | 2553 2741 2681 |
| 1320.4 | 4.11 | 4.72 | 4.53 | 2678 2870 2811 |
| 1375.4 | 4.15 | 4.75 | 4.57 | 2801 2998 2939 |
| 1430.4 | 4.17 | 4.78 | 4.59 | 2921 3126 3066 |
| 1485.4 | 4.19 | 4.80 | 4.62 | 3041 3253 3192 |
| 1540.4 | 4.21 | 4.82 | 4.64 | 3161 3380 3317 |
| 1595.4 | 4.23 | 4.83 | 4.65 | 3280 3507 3441 |
| 1650.4 | 4.24 | 4.85 | 4.67 | 3398 3634 3566 |
| 1705.4 | 4.25 | 4.86 | 4.68 | 3517 3761 3690 |
| 1760.4 | 4.26 | 4.88 | 4.69 | 3635 3887 3813 |
| 1815.4 | 4.27 | 4.89 | 4.70 | 3753 4014 3937 |
| 1870.4 | 4.28 | 4.90 | 4.71 | 3871 4140 4060 |
| 1925.4 | 4.29 | 4.91 | 4.72 | 3989 4266 4184 |
| 1980.4 | 4.30 | 4.92 | 4.73 | 4107 4393 4307 |
| 2035.4 | 4.31 | 4.93 | 4.74 | 4225 4519 4430 |
| 2090.4 | 4.32 | 4.94 | 4.74 | 4344 4646 4553 |
| 2145.4 | 4.33 | 4.95 | 4.75 | 4462 4773 4676 |
| 2200.4 | 4.33 | 4.96 | 4.76 | 4580 4899 4799 |
| 2255.4 | 4.34 | 4.97 | 4.76 | 4698 5026 4921 |
| 2310.4 | 4.35 | 4.98 | 4.77 | 4817 5153 5044 |
| 2365.4 | 4.35 | 4.98 | 4.77 | 4936 5281 5167 |
| 2420.4 | 4.36 | 4.99 | 4.78 | 5055 5409 5290 |
| 2475.4 | 4.37 | 5.00 | 4.78 | 5175 5537 5413 |
| 2530.4 | 4.38 | 5.01 | 4.79 | 5295 5666 5536 |
| 2585.4 | 4.39 | 5.03 | 4.79 | 5416 5796 5659 |
| 2640.4 | 4.40 | 5.04 | 4.80 | 5537 5927 5783 |
| 2695.4 | 4.41 | 5.05 | 4.80 | 5660 6059 5906 |
| 2750.4 | 4.42 | 5.07 | 4.81 | 5784 6193 6030 |
| 2805.4 | 4.44 | 5.09 | 4.81 | 5909 6329 6154 |
| 2860.4 | 4.45 | 5.12 | 4.82 | 6037 6469 6279 |
| 2915.4 | 4.48 | 5.15 | 4.83 | 6169 6615 6404 |
| 2970.4 | 4.51 | 5.19 | 4.83 | 6305 6770 6531 |
| 3025.4 | 4.55 | 5.26 | 4.84 | 6451 6941 6658 |
| 3080.4 | 4.61 | 5.39 | 4.86 | 6613 7150 6788 |
| 3135.4 | 4.73 | 5.68 | 4.87 | 6816 7470 6921 |
| 3190.4 | 5.28 | 7.52 | 4.91 | 7330 8751 7069 |
| 3245.4 | 4.45 | 3.87 | 4.90 | 6848 6384 7186 |
| 3300.4 | 5.03 | 4.83 | 4.96 | 7401 7254 7353 |
| 3355.4 | 9.45 | 8.66 | 5.10 | 10314 9875 7580 |
| 3410.4 | 3.65 | 4.23 | 5.63 | 6518 7014 8092 |
| 3465.4 | 3.35 | 4.54 | 3.62 | 6339 7386 6590 |
| 3520.4 | 3.82 | 4.66 | 4.47 | 6880 7597 7440 |
| 3575.4 | 3.97 | 4.72 | 4.60 | 7120 7767 7670 |
| 3630.4 | 4.04 | 4.76 | 4.66 | 7301 7920 7836 |
| 3685.4 | 4.09 | 4.79 | 4.69 | 7457 8065 7981 |
| 3740.4 | 4.13 | 4.81 | 4.71 | 7600 8204 8118 |
| 3795.4 | 4.15 | 4.83 | 4.72 | 7735 8339 8249 |
| 3850.4 | 4.17 | 4.84 | 4.73 | 7866 8472 8378 |
| 3905.4 | 4.19 | 4.85 | 4.74 | 7994 8604 8505 |
| 3960.4 | 4.20 | 4.86 | 4.75 | 8119 8733 8631 |
| 4015.4 | 4.21 | 4.87 | 4.76 | 8242 8862 8756 |
| 4070.4 | 4.22 | 4.88 | 4.76 | 8364 8991 8880 |
| 4125.4 | 4.23 | 4.89 | 4.76 | 8485 9118 9004 |
| 4180.4 | 4.24 | 4.89 | 4.77 | 8605 9245 9127 |
| 4235.4 | 4.24 | 4.90 | 4.77 | 8725 9372 9250 |
| 4290.4 | 4.25 | 4.90 | 4.77 | 8844 9498 9373 |

Where some of the whole tensor's principal values are negative and others positive the crystal is hyperbolic, and guides light on cones. These are the ranges over which the number of negative values stays the same, leaving out those narrower than 3 cm⁻¹:

| From (cm⁻¹) | To (cm⁻¹) | Signs |
| --- | --- | --- |
| 36 | 40 | one principal value negative |
| 57 | 61 | one principal value negative |
| 82 | 86 | two negative |
| 91 | 95 | one principal value negative |
| 106 | 113 | one principal value negative |
| 116 | 123 | one principal value negative |
| 125 | 137 | one principal value negative |
| 166 | 173 | one principal value negative |
| 177 | 182 | one principal value negative |
| 187 | 193 | one principal value negative |
| 197 | 230 | one principal value negative |
| 236 | 285 | one principal value negative |
| 285 | 295 | two negative |
| 295 | 305 | one principal value negative |
| 321 | 326 | one principal value negative |
| 330 | 337 | one principal value negative |
| 339 | 345 | two negative |
| 349 | 352 | two negative |
| 353 | 363 | one principal value negative |
| 367 | 371 | two negative |
| 374 | 378 | two negative |
| 387 | 397 | one principal value negative |
| 426 | 440 | one principal value negative |
| 449 | 465 | one principal value negative |
| 515 | 543 | one principal value negative |
| 546 | 553 | one principal value negative |
| 556 | 564 | one principal value negative |
| 3212 | 3218 | one principal value negative |
| 3369 | 3376 | one principal value negative |
| 3434 | 3439 | one principal value negative |

A flat face binds a surface polariton near where ε rises through −1, and a small sphere resonates where it rises through −2. Taking each axis as if it were isotropic, and leaving out crossings that lie within 1 cm⁻¹ of a mode with strength along that axis:

| Axis | ε = −1 (cm⁻¹) | ε = −2 (cm⁻¹) |
| --- | --- | --- |
| x | 84, 93, 106, 113, 176, 186, 195, 293, 329, 345, 351, 361, 383, 436, 452, 522, 529, 557, 808, 983, 3211, 3374, 3436 | 83, 93, 106, 112, 175, 186, 195, 292, 329, 345, 351, 361, 380, 434, 451, 522, 527, 557, 807, 983, 3211, 3373, 3435 |
| y | 40, 61, 71, 74, 81, 87, 109, 183, 230, 297, 336, 343, 385, 3217, 3363, 3368 | 40, 61, 71, 74, 81, 87, 109, 183, 229, 288, 330, 333, 340, 3216, 3362, 3367 |
| z | 94, 111, 176, 341, 360, 372, 393, 401, 429, 453, 519, 538, 548, 910, 1014, 3435, 3451 | 94, 111, 175, 340, 360, 372, 390, 429, 452, 519, 535, 547, 1014, 3435, 3451 |

With a break of under 0.5 cm⁻¹ taken as none, the widest band in which ε is under −1 is 367.2–383.0 cm⁻¹ along x, 235.5–297.3 cm⁻¹ along y and 373.5–393.0 cm⁻¹ along z. Such a band can end within 1 cm⁻¹ of a mode, and so at a crossing that the table leaves out.

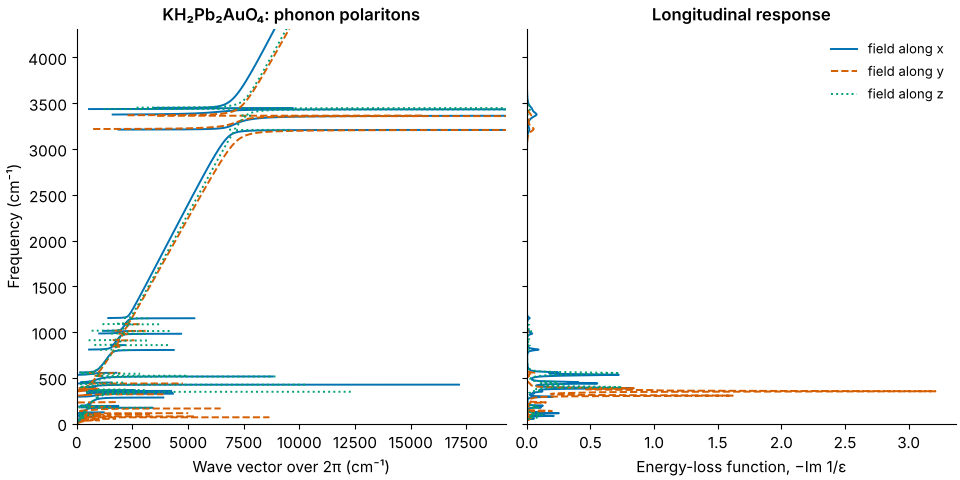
Left: the dispersion of light in polymorph F3 of KH2Pb2AuO4, without damping, for a field along each Cartesian axis. No wave travels where a curve is missing. Right: the energy-loss function with the assumed widths, which peaks at the longitudinal frequencies.

The widest ranges over which it is hyperbolic without a break, on a grid with steps of 0.72 cm⁻¹, are 236–305, 185–230 and 339–378 cm⁻¹.
